# The statistical mechanics of Hf8GaMo4

Hf8GaMo4 is treated as an alloy, with no charges. This works out the orderings within each of its polymorphs, which polymorph is lowest at each temperature, and whether it would split into other compounds. These energies come from a learned interatomic potential, not from DFT, and are for static structures at zero pressure. Heights are in meV per atom above the lowest state that the search found. A structure is given by its space group, its conventional cell in Å and degrees, and one atom of each site, with its Wyckoff position and fractional coordinates. Wave vectors and meshes refer to the primitive cell that was calculated, which isn't always the one printed. An atom's neighbours are those within 1.2 times the distance of its nearest, with each distance scaled by the two atoms' covalent radii, and any within the sum of those radii.

## Exchanges

The energy in eV to exchange two atoms and relax, from the cheapest to the dearest exchange tried:
In S1, in a cell of 52 atoms: Ga with Mo, 1.12 to 1.26; Ga with Hf, 0.19 to 0.94; Mo with Hf, 1.20 to 1.64.
In S2, in a cell of 39 atoms: Ga with Mo, 0.54 to 1.65; Ga with Hf, 1.86 to 2.68; Mo with Hf, 0.57 to 1.24.
In S5, in a cell of 39 atoms: Ga with Mo, -0.09 to 0.95; Ga with Hf, -0.01 to 2.55; Mo with Hf, -0.01 to 1.37.
In S14, in a cell of 39 atoms: Ga with Mo, -0.35 to 0.99; Ga with Hf, 0.00 to 2.38; Mo with Hf, -0.44 to 1.35.
In S22, in a cell of 39 atoms: Ga with Mo, 0.00 to 1.11; Ga with Hf, 0.00 to 2.35; Mo with Hf, -0.02 to 1.90.
In S24, in a cell of 39 atoms: Ga with Mo, 0.00 to 1.46; Ga with Hf, 0.00 to 2.65; Mo with Hf, 0.26 to 1.40.
In S26, in a cell of 52 atoms: Ga with Mo, 0.19 to 0.90; Ga with Hf, 1.27 to 2.40; Mo with Hf, 0.45 to 1.23.
In S34, in a cell of 39 atoms: Ga with Mo, -0.01 to 1.73; Ga with Hf, 0.00 to 2.71; Mo with Hf, -0.08 to 1.17.
In S36, in a cell of 52 atoms: Ga with Mo, 0.53 to 1.70; Ga with Hf, 1.85 to 2.85; Mo with Hf, 0.07 to 1.35.

## Framework F1

Framework F1 was taken from state S1. In its cell of 52 atoms, Ga and Hf share sites, which gives 58905 arrangements. With the shared sites taken as alike it has space group P63/mmc, and 16 symmetry operations map the cell on itself. Symmetry leaves 3888 distinct ones, and all were relaxed.

At 300 K, kT = 0.02585 eV. For F1, the 10 largest terms g exp(−ΔE/kT), with ΔE in eV for the cell of 52 atoms above its lowest ordering, and g the number of arrangements that an ordering stands for:
2 × exp(−0.0000/0.02585) = 2
1 × exp(−0.0002/0.02585) = 0.994
8 × exp(−0.1520/0.02585) = 0.02233
8 × exp(−0.1730/0.02585) = 0.009925
4 × exp(−0.1615/0.02585) = 0.007756
8 × exp(−0.1838/0.02585) = 0.006532
8 × exp(−0.1897/0.02585) = 0.005194
8 × exp(−0.1981/0.02585) = 0.003757
4 × exp(−0.1819/0.02585) = 0.003511
16 × exp(−0.2382/0.02585) = 0.001593
The other 3878 orderings add 0.005477.
Z = 3.06, so F = −kT ln Z = -0.0289 eV for the cell, or -0.56 meV/atom. The mean ΔE is 0.0039 eV, so S = ln Z + ⟨ΔE⟩/kT = 1.118 + 0.150 = 1.268 k for the cell, against ln 58905 = 10.983 k for a random arrangement.

At 900 K, kT = 0.07756 eV. For F1, the 10 largest terms g exp(−ΔE/kT), with ΔE in eV for the cell of 52 atoms above its lowest ordering, and g the number of arrangements that an ordering stands for:
2 × exp(−0.0000/0.07756) = 2
8 × exp(−0.1520/0.07756) = 1.126
1 × exp(−0.0002/0.07756) = 0.998
8 × exp(−0.1730/0.07756) = 0.8596
8 × exp(−0.1838/0.07756) = 0.7477
16 × exp(−0.2382/0.07756) = 0.7416
8 × exp(−0.1897/0.07756) = 0.6927
8 × exp(−0.1981/0.07756) = 0.6218
16 × exp(−0.2580/0.07756) = 0.5744
16 × exp(−0.2614/0.07756) = 0.5503
The other 3878 orderings add 5.633.
Z = 14.55, so F = −kT ln Z = -0.2076 eV for the cell, or -3.99 meV/atom. The mean ΔE is 0.1918 eV, so S = ln Z + ⟨ΔE⟩/kT = 2.677 + 2.473 = 5.150 k for the cell, against ln 58905 = 10.983 k for a random arrangement.

For F1 against temperature: the mean energy and the free energy of the arrangements (meV/atom above the lowest state, without vibrations), their entropy and heat capacity (k per atom), the lowest ordering's share, and the Warren–Cowley parameters of nearest shared sites (Ga-Hf), which are negative where unlike neighbours are commoner than by chance. Where the atoms' sizes differ much, that shell can miss the longer bonds, and since the parameters are normalised by the overall composition they can then pass their usual bounds. An ordering's symmetry copies count as arrangements here. A random arrangement's entropy is 0.211 k per atom.
100 K: E 0.0, F -0.2, S 0.021, C 0.000, lowest 67%, α -0.20
200 K: E 0.0, F -0.4, S 0.021, C 0.001, lowest 67%, α -0.20
300 K: E +0.1, F -0.6, S 0.024, C 0.020, lowest 65%, α -0.20
450 K: E +0.7, F -1.0, S 0.044, C 0.082, lowest 54%, α -0.20
600 K: E +1.9, F -1.7, S 0.071, C 0.093, lowest 35%, α -0.19
750 K: E +3.0, F -2.8, S 0.089, C 0.067, lowest 22%, α -0.18
900 K: E +3.7, F -4.0, S 0.099, C 0.045, lowest 14%, α -0.17
1050 K: E +4.2, F -5.3, S 0.105, C 0.034, lowest 9.4%, α -0.17
1200 K: E +4.6, F -6.7, S 0.109, C 0.030, lowest 6.9%, α -0.17
1500 K: E +5.4, F -9.6, S 0.116, C 0.035, lowest 4.2%, α -0.16
1800 K: E +6.5, F -12.7, S 0.124, C 0.048, lowest 2.8%, α -0.15

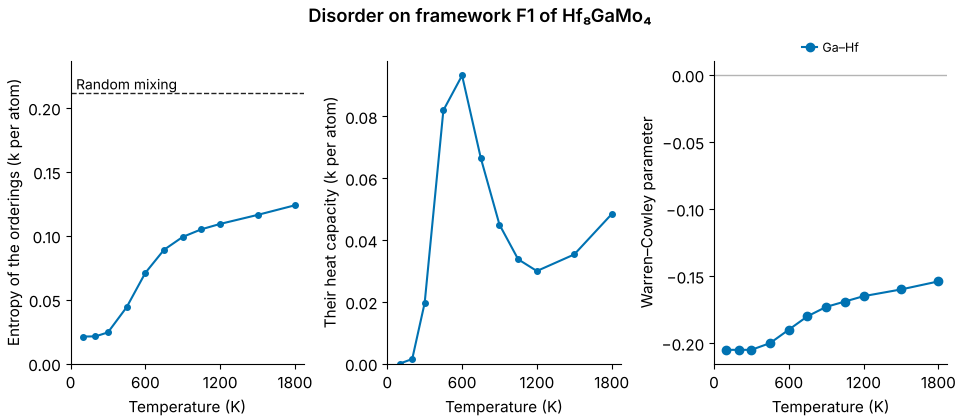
The orderings of framework F1 in equilibrium, without vibrations. Their entropy is 0.024 k per atom at 300 K and 0.099 at 900 K, against 0.211 for random mixing. A negative Warren–Cowley parameter means that unlike neighbours are commoner than by chance.

The lowest ordering of F1:
Cmcm; a 8.425, b 14.793, c 8.272, α 90.0, β 90.0, γ 90.0
Hf 8g 0.824 0.276 0.750
Hf 16h 0.687 0.101 0.939
Hf 8f 0.000 0.202 0.436
Ga 4c 0.500 0.040 0.250
Mo 8g 0.826 0.054 0.250
Mo 4c 0.500 0.388 0.250
Mo 4a 0.000 0.000 0.500
Hf has 11 or 13 neighbours at 2.82–3.31 Å (uncounted ones from 3.09); Ga has 12 neighbours at 2.76–3.15 Å; Mo has 12 neighbours at 2.65–3.07 Å.
Volume 19.83 Å³/atom. Energy 0.0 meV/atom.

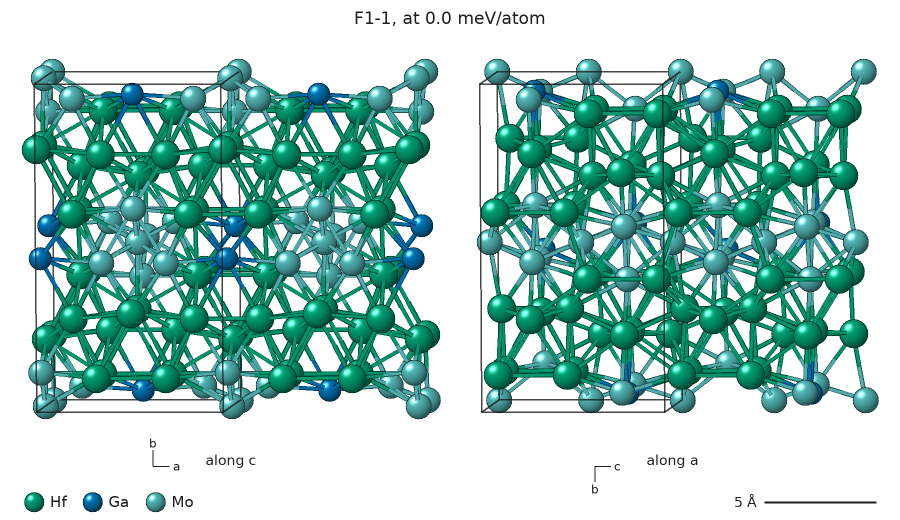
F1-1, at 0.0 meV/atom, seen along c (left) and along a (right), with its conventional cell outlined.

The special quasirandom structure of F1, relaxed:
P1; a 8.534, b 11.781, c 11.847, α 88.4, β 69.0, γ 69.8
Hf 0.553 0.318 0.570
Hf 0.458 0.672 0.412
Hf 0.095 0.849 0.604
Hf 0.452 0.863 0.583
Hf 0.534 0.130 0.404
Hf 0.588 0.069 0.136
Hf 0.408 0.928 0.868
Hf 0.197 0.259 0.328
Hf 0.405 0.116 0.681
Hf 0.792 0.736 0.671
Hf 0.804 0.111 0.670
Hf 0.799 0.926 0.485
Hf 0.214 0.905 0.336
Hf 0.200 0.076 0.134
Hf 0.795 0.928 0.868
Hf 0.543 0.826 0.090
Hf 0.455 0.172 0.920
Hf 0.912 0.649 0.898
Hf 0.092 0.358 0.097
Hf 0.454 0.354 0.102
Hf 0.548 0.647 0.905
Hf 0.590 0.572 0.630
Hf 0.410 0.428 0.362
Hf 0.211 0.765 0.825
Hf 0.792 0.233 0.182
Hf 0.594 0.381 0.815
Hf 0.795 0.615 0.179
Hf 0.786 0.426 0.992
Hf 0.204 0.385 0.818
Hf 0.210 0.579 0.016
Hf 0.208 0.569 0.629
Hf 0.799 0.424 0.365
Ga 0.907 0.147 0.394
Ga 0.628 0.867 0.309
Ga 0.189 0.089 0.535
Ga 0.386 0.629 0.187
Mo 0.780 0.679 0.430
Mo 0.223 0.316 0.567
Mo 0.110 0.013 0.767
Mo 0.889 0.987 0.241
Mo 0.116 0.684 0.429
Mo 0.890 0.315 0.566
Mo 0.006 0.753 0.252
Mo 0.998 0.000 0.004
Mo 0.772 0.181 0.934
Mo 0.225 0.824 0.074
Mo 0.115 0.514 0.262
Mo 0.886 0.487 0.738
Mo 0.107 0.184 0.934
Mo 0.891 0.817 0.071
Mo 0.996 0.249 0.751
Mo 0.000 0.498 0.499
Hf has 10 to 13 neighbours at 2.79–3.37 Å (uncounted ones from 3.03); Ga has 11 to 13 neighbours at 2.73–3.43 Å (uncounted ones from 3.27, among them Ga); Mo has 10 to 12 neighbours at 2.60–3.30 Å (uncounted ones from 2.82).
Volume 19.95 Å³/atom. Energy +44.4 meV/atom.

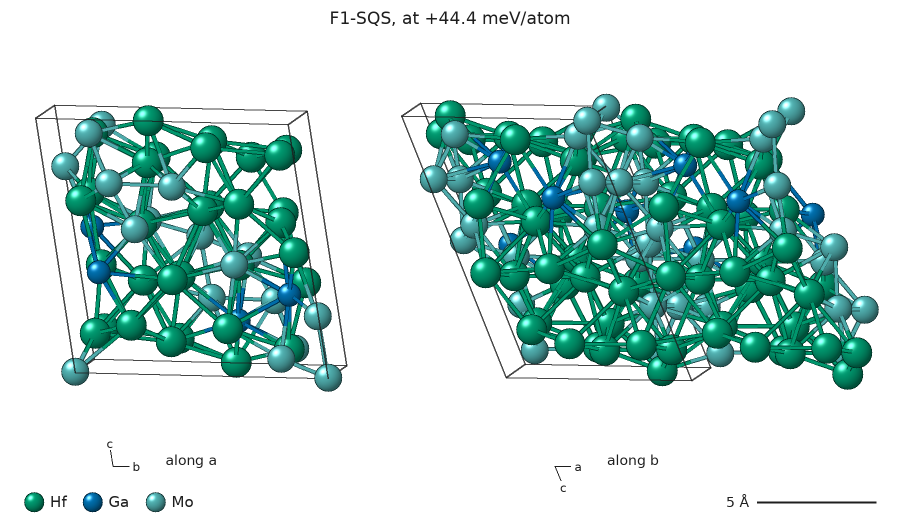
F1-SQS, at +44.4 meV/atom, seen along a (left) and along b (right), with its conventional cell outlined.

## Framework F2

Framework F2 was taken from state S26. In its cell of 52 atoms, Ga, Mo and Hf share sites, which gives 610443972147084075 arrangements. With the shared sites taken as alike it has space group Im-3m, and 104 symmetry operations map the cell on itself. 1534 distinct ones were relaxed. A lattice cluster expansion proposed most of them, by importance sampling, but every energy is the potential's own.

At 300 K, kT = 0.02585 eV. For F2, the 10 largest terms g exp(−ΔE/kT), with ΔE in eV for the cell of 52 atoms above its lowest ordering, and g the number of arrangements that an ordering stands for:
26 × exp(−0.0000/0.02585) = 26
438.9 × exp(−0.2665/0.02585) = 0.01463
1105 × exp(−0.3095/0.02585) = 0.006979
104 × exp(−0.2774/0.02585) = 0.002273
1116 × exp(−0.3457/0.02585) = 0.001735
26 × exp(−0.2505/0.02585) = 0.001611
5163 × exp(−0.3924/0.02585) = 0.001319
1.815e+04 × exp(−0.4363/0.02585) = 0.0008503
61.33 × exp(−0.2902/0.02585) = 0.0008172
52 × exp(−0.2982/0.02585) = 0.0005083
The other 1524 orderings add 0.002671.
Z = 26.03, so F = −kT ln Z = -0.0843 eV for the cell, or -1.62 meV/atom. The mean ΔE is 0.0004 eV, so S = ln Z + ⟨ΔE⟩/kT = 3.259 + 0.015 = 3.274 k for the cell, against ln 610443972147084075 = 40.953 k for a random arrangement.

At 900 K, kT = 0.07756 eV. For F2, the 10 largest terms g exp(−ΔE/kT), with ΔE in eV for the cell of 52 atoms above its lowest ordering, and g the number of arrangements that an ordering stands for:
5.738e+05 × exp(−0.6349/0.07756) = 159.8
1.815e+04 × exp(−0.4363/0.07756) = 65.42
2.397e+05 × exp(−0.6391/0.07756) = 63.21
1.227e+07 × exp(−0.9566/0.07756) = 53.95
7.299e+04 × exp(−0.5850/0.07756) = 38.67
2.937e+06 × exp(−0.8839/0.07756) = 32.97
5163 × exp(−0.3924/0.07756) = 32.76
3.339e+05 × exp(−0.7193/0.07756) = 31.33
4.146e+06 × exp(−0.9211/0.07756) = 28.81
26 × exp(−0.0000/0.07756) = 26
The other 1524 orderings add 468.7.
Z = 1002, so F = −kT ln Z = -0.5359 eV for the cell, or -10.31 meV/atom. The mean ΔE is 0.6947 eV, so S = ln Z + ⟨ΔE⟩/kT = 6.909 + 8.957 = 15.867 k for the cell, against ln 610443972147084075 = 40.953 k for a random arrangement.

For F2 against temperature: the mean energy and the free energy of the arrangements (meV/atom above the lowest state, without vibrations), their entropy and heat capacity (k per atom), the lowest ordering's share, and the Warren–Cowley parameters of nearest shared sites (Ga-Mo, Ga-Hf, Mo-Hf), which are negative where unlike neighbours are commoner than by chance. Where the atoms' sizes differ much, that shell can miss the longer bonds, and since the parameters are normalised by the overall composition they can then pass their usual bounds. An ordering's symmetry copies count as arrangements here. A random arrangement's entropy is 0.788 k per atom.
100 K: E +13.0, F +12.5, S 0.063, C 0.000, lowest 100%, α 1.00 -0.62 -0.32
200 K: E +13.0, F +11.9, S 0.063, C 0.000, lowest 100%, α 1.00 -0.62 -0.32
300 K: E +13.0, F +11.4, S 0.063, C 0.003, lowest 100%, α 1.00 -0.62 -0.32
450 K: E +13.5, F +10.5, S 0.077, C 0.120, lowest 93%, α 1.00 -0.62 -0.32; 6.5% rests on samples worth 7 independent ones
600 K: E +17.4, F +9.1, S 0.162, C 0.449, lowest 49%, α 1.00 -0.62 -0.35; 47% rests on samples worth 12 independent ones
750 K: E +22.6, F +6.3, S 0.253, C 0.329, lowest 12%, α 1.00 -0.62 -0.38; 84% rests on samples worth 16 independent ones
900 K: E +26.4, F +2.7, S 0.305, C 0.268, lowest 2.6%, α 0.99 -0.62 -0.39; 95% rests on samples worth 20 independent ones
1050 K: E +29.9, F -1.5, S 0.348, C 0.289, lowest 0.6%, α 0.97 -0.61 -0.39; 98% rests on samples worth 29 independent ones
1200 K: E +33.9, F -6.3, S 0.389, C 0.327, lowest 0.2%, α 0.94 -0.60 -0.39; 99% rests on samples worth 42 independent ones
1500 K: E +43.1, F -17.4, S 0.468, C 0.370, lowest under 0.05%, α 0.86 -0.56 -0.36; 100% rests on samples worth 60 independent ones
1800 K: E +52.4, F -30.3, S 0.533, C 0.343, lowest under 0.05%, α 0.78 -0.51 -0.32; 100% rests on samples worth 58 independent ones

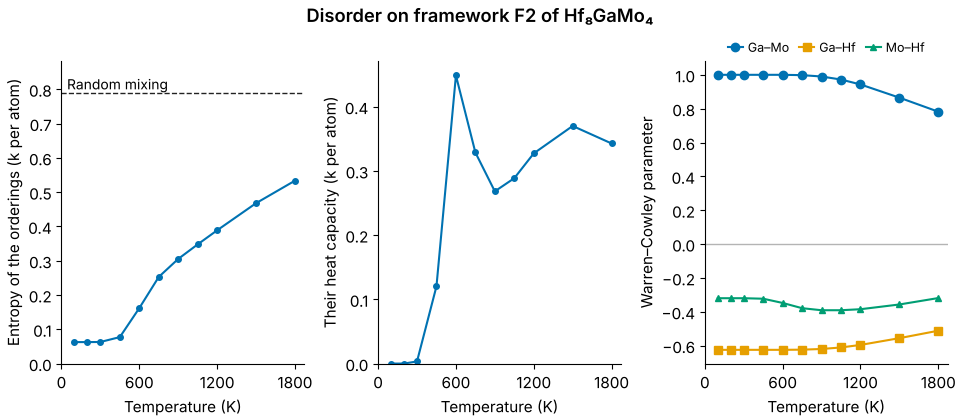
The orderings of framework F2 in equilibrium, without vibrations. Their entropy is 0.063 k per atom at 300 K and 0.305 at 900 K, against 0.788 for random mixing. A negative Warren–Cowley parameter means that unlike neighbours are commoner than by chance.

The lowest ordering of F2:
C2/m; a 17.147, b 3.338, c 17.500, α 90.0, β 90.0, γ 90.0
Hf 4i 0.223 0.000 0.067
Hf 4i 0.907 0.500 0.020
Hf 4i 0.236 0.500 0.763
Hf 4i 0.132 0.000 0.658
Hf 4i 0.323 0.000 0.637
Hf 4i 0.054 0.500 0.786
Hf 4i 0.872 0.500 0.816
Hf 4i 0.093 0.000 0.484
Ga 4i 0.980 0.000 0.901
Mo 4i 0.012 0.500 0.601
Mo 4i 0.160 0.000 0.870
Mo 4i 0.945 0.000 0.701
Mo 4i 0.216 0.500 0.548
Hf has 12 to 14 neighbours at 2.80–3.61 Å (uncounted ones from 3.53); Ga has 9 neighbours at 2.90–3.15 Å; Mo has 8 or 10 neighbours at 2.63–3.32 Å (uncounted ones from 3.14, among them Ga).
Volume 19.26 Å³/atom. Energy +13.0 meV/atom.

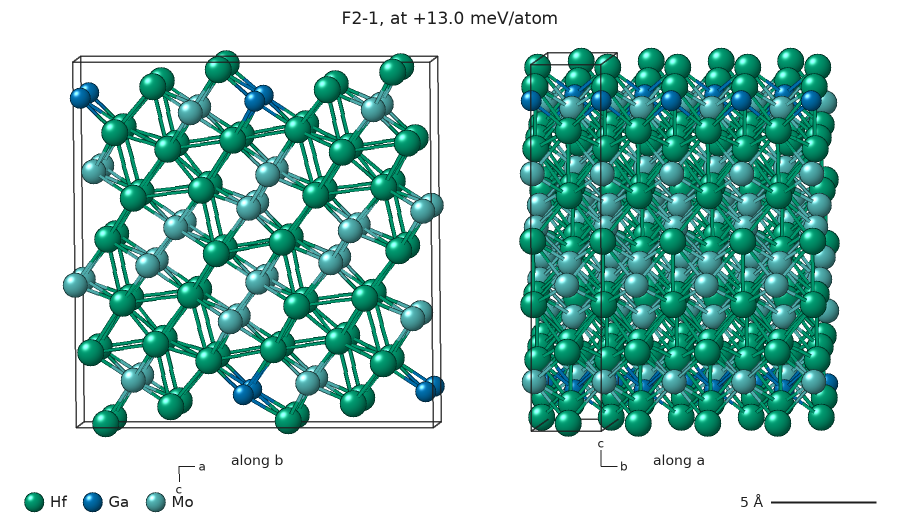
F2-1, at +13.0 meV/atom, seen along b (left) and along a (right), with its conventional cell outlined.

The special quasirandom structure of F2, relaxed:
P1; a 6.779, b 8.691, c 17.346, α 90.3, β 90.5, γ 100.8
Hf 0.690 0.764 0.577
Hf 0.848 0.383 0.052
Hf 0.945 0.847 0.875
Hf 0.646 0.597 0.953
Hf 0.719 0.999 0.006
Hf 0.559 0.242 0.916
Hf 0.953 0.760 0.079
Hf 0.840 0.312 0.226
Hf 0.622 0.394 0.546
Hf 0.927 0.701 0.275
Hf 0.719 0.928 0.187
Hf 0.618 0.555 0.164
Hf 0.622 0.467 0.358
Hf 0.564 0.079 0.322
Hf 0.286 0.162 0.624
Hf 0.469 0.844 0.870
Hf 0.141 0.594 0.947
Hf 0.479 0.913 0.694
Hf 0.359 0.539 0.658
Hf 0.042 0.233 0.916
Hf 0.354 0.459 0.822
Hf 0.251 0.092 0.793
Hf 0.398 0.757 0.073
Hf 0.329 0.299 0.231
Hf 0.075 0.383 0.539
Hf 0.237 0.837 0.394
Hf 0.258 0.927 0.205
Hf 0.997 0.002 0.504
Hf 0.328 0.216 0.436
Hf 0.074 0.135 0.101
Hf 0.123 0.465 0.360
Hf 0.003 0.070 0.322
Ga 0.917 0.570 0.655
Ga 0.608 0.307 0.723
Ga 0.342 0.401 0.047
Ga 0.261 0.990 0.983
Mo 0.784 0.133 0.618
Mo 0.679 0.687 0.762
Mo 0.973 0.918 0.689
Mo 0.864 0.471 0.831
Mo 0.772 0.081 0.801
Mo 0.706 0.828 0.398
Mo 0.913 0.632 0.467
Mo 0.516 0.002 0.510
Mo 0.803 0.228 0.434
Mo 0.516 0.157 0.109
Mo 0.201 0.775 0.573
Mo 0.157 0.699 0.769
Mo 0.018 0.302 0.725
Mo 0.421 0.689 0.276
Mo 0.407 0.615 0.472
Mo 0.148 0.543 0.166
Hf has 9 to 14 neighbours at 2.69–3.56 Å (uncounted ones from 3.03); Ga has 9 or 11 neighbours at 2.64–3.41 Å (uncounted ones from 3.04, among them Ga); Mo has 7 to 12 neighbours at 2.64–3.41 Å (uncounted ones from 2.83).
Volume 19.31 Å³/atom. Energy +119.3 meV/atom.

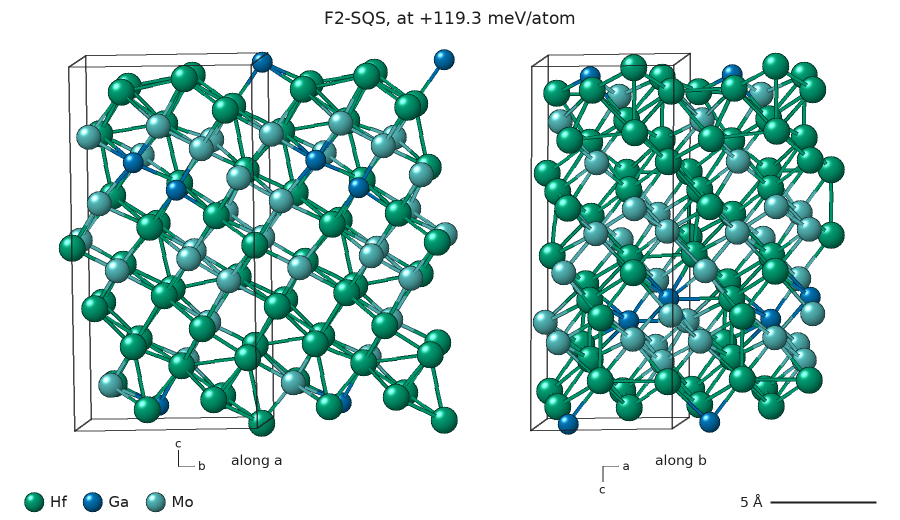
F2-SQS, at +119.3 meV/atom, seen along a (left) and along b (right), with its conventional cell outlined.

## Framework F3

Framework F3 was taken from state S36. In its cell of 52 atoms, Mo and Hf share sites, which gives 2254848913647 arrangements. With the shared sites taken as alike it has space group P1, and 4 symmetry operations map the cell on itself. 727 distinct ones were relaxed. A lattice cluster expansion proposed most of them, by importance sampling, but every energy is the potential's own. In 281 the atoms left the framework as they relaxed.

At 300 K, kT = 0.02585 eV. For F3, the 10 largest terms g exp(−ΔE/kT), with ΔE in eV for the cell of 52 atoms above its lowest ordering, and g the number of arrangements that an ordering stands for:
1 × exp(−0.0000/0.02585) = 1
4 × exp(−0.5766/0.02585) = 8.242e-10
4 × exp(−0.5770/0.02585) = 8.094e-10
4 × exp(−0.6053/0.02585) = 2.71e-10
4 × exp(−0.6064/0.02585) = 2.603e-10
4 × exp(−0.7201/0.02585) = 3.192e-12
4 × exp(−0.7351/0.02585) = 1.789e-12
4 × exp(−0.7357/0.02585) = 1.746e-12
4 × exp(−0.7382/0.02585) = 1.585e-12
16.67 × exp(−0.7913/0.02585) = 8.49e-13
The other 717 orderings add 6.959e-13.
Z = 1, so F = −kT ln Z = 0.0000 eV for the cell, or 0.00 meV/atom. The mean ΔE is 0.0000 eV, so S = ln Z + ⟨ΔE⟩/kT = 0.000 + 0.000 = 0.000 k for the cell, against ln 2254848913647 = 28.444 k for a random arrangement.

The lowest ordering of F3:
P1; a 9.249, b 10.601, c 10.667, α 104.1, β 90.0, γ 90.1
Hf 0.008 0.260 0.313
Hf 0.177 0.258 0.562
Hf 0.006 0.738 0.185
Hf 0.339 0.856 0.215
Hf 0.360 0.423 0.358
Hf 0.340 0.143 0.284
Hf 0.176 0.741 0.437
Hf 0.361 0.576 0.640
Hf 0.508 0.260 0.564
Hf 0.677 0.258 0.813
Hf 0.506 0.739 0.435
Hf 0.839 0.856 0.465
Hf 0.860 0.422 0.608
Hf 0.840 0.143 0.534
Hf 0.676 0.742 0.687
Hf 0.861 0.576 0.889
Hf 0.008 0.260 0.814
Hf 0.177 0.258 0.063
Hf 0.006 0.738 0.685
Hf 0.339 0.856 0.715
Hf 0.360 0.423 0.858
Hf 0.340 0.143 0.784
Hf 0.176 0.742 0.937
Hf 0.361 0.576 0.140
Hf 0.508 0.260 0.064
Hf 0.677 0.258 0.313
Hf 0.506 0.739 0.935
Hf 0.839 0.856 0.965
Hf 0.860 0.423 0.108
Hf 0.840 0.143 0.034
Hf 0.676 0.742 0.187
Hf 0.861 0.576 0.390
Ga 0.107 0.499 0.499
Ga 0.607 0.499 0.749
Ga 0.107 0.500 0.999
Ga 0.607 0.499 0.249
Mo 0.091 0.999 0.124
Mo 0.342 0.999 0.500
Mo 0.091 0.999 0.375
Mo 0.114 0.500 0.250
Mo 0.591 0.999 0.374
Mo 0.842 0.000 0.750
Mo 0.591 0.000 0.625
Mo 0.614 0.501 0.500
Mo 0.091 0.999 0.624
Mo 0.341 0.999 0.000
Mo 0.091 0.000 0.875
Mo 0.114 0.499 0.749
Mo 0.591 0.999 0.874
Mo 0.841 0.999 0.250
Mo 0.591 0.000 0.125
Mo 0.614 0.501 0.000
Hf has 10 to 15 neighbours at 2.77–3.67 Å (uncounted ones from 3.51); Ga has 10 neighbours at 2.67–2.97 Å; Mo has 10 or 12 neighbours at 2.66–3.10 Å.
Volume 19.51 Å³/atom. Energy +2.0 meV/atom.

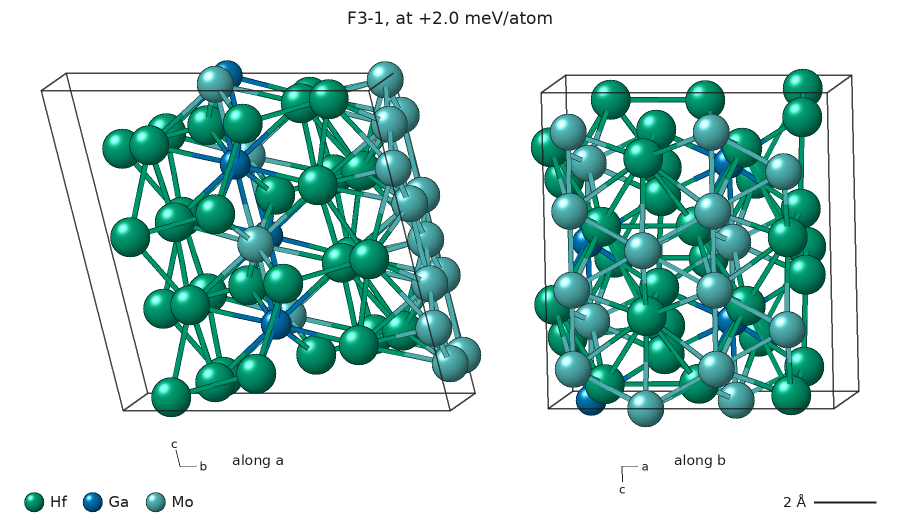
F3-1, at +2.0 meV/atom, seen along a (left) and along b (right), with its conventional cell outlined.

The special quasirandom structure of F3, relaxed:
P1; a 9.709, b 10.175, c 10.721, α 99.9, β 92.1, γ 100.4
Hf 0.200 0.275 0.591
Hf 0.943 0.733 0.179
Hf 0.292 0.829 0.209
Hf 0.349 0.422 0.376
Hf 0.393 0.157 0.251
Hf 0.042 0.022 0.090
Hf 0.337 0.998 0.487
Hf 0.092 0.046 0.358
Hf 0.430 0.592 0.661
Hf 0.543 0.256 0.528
Hf 0.719 0.250 0.833
Hf 0.835 0.837 0.454
Hf 0.877 0.422 0.595
Hf 0.864 0.135 0.538
Hf 0.857 0.983 0.781
Hf 0.584 0.894 0.608
Hf 0.652 0.567 0.494
Hf 0.008 0.303 0.834
Hf 0.180 0.308 0.105
Hf 0.281 0.826 0.694
Hf 0.353 0.390 0.869
Hf 0.435 0.125 0.751
Hf 0.050 0.798 0.893
Hf 0.330 0.987 0.987
Hf 0.160 0.100 0.845
Hf 0.152 0.555 0.765
Hf 0.727 0.256 0.310
Hf 0.424 0.713 0.952
Hf 0.757 0.830 0.998
Hf 0.879 0.413 0.105
Hf 0.600 0.734 0.238
Hf 0.636 0.527 0.991
Ga 0.145 0.539 0.509
Ga 0.630 0.450 0.732
Ga 0.137 0.572 0.024
Ga 0.616 0.456 0.232
Mo 0.020 0.301 0.327
Mo 0.117 0.775 0.426
Mo 0.146 0.558 0.265
Mo 0.383 0.713 0.431
Mo 0.737 0.706 0.747
Mo 0.587 0.994 0.376
Mo 0.884 0.549 0.877
Mo 0.963 0.704 0.630
Mo 0.079 0.982 0.610
Mo 0.386 0.532 0.138
Mo 0.561 0.236 0.043
Mo 0.813 0.139 0.046
Mo 0.581 0.961 0.870
Mo 0.819 0.998 0.256
Mo 0.568 0.986 0.130
Mo 0.895 0.553 0.369
Hf has 9 to 15 neighbours at 2.62–3.71 Å (uncounted ones from 2.97); Ga has 9 or 11 neighbours at 2.60–3.14 Å; Mo has 8 to 12 neighbours at 2.57–3.35 Å (uncounted ones from 2.79).
Volume 19.68 Å³/atom. Energy +167.5 meV/atom.

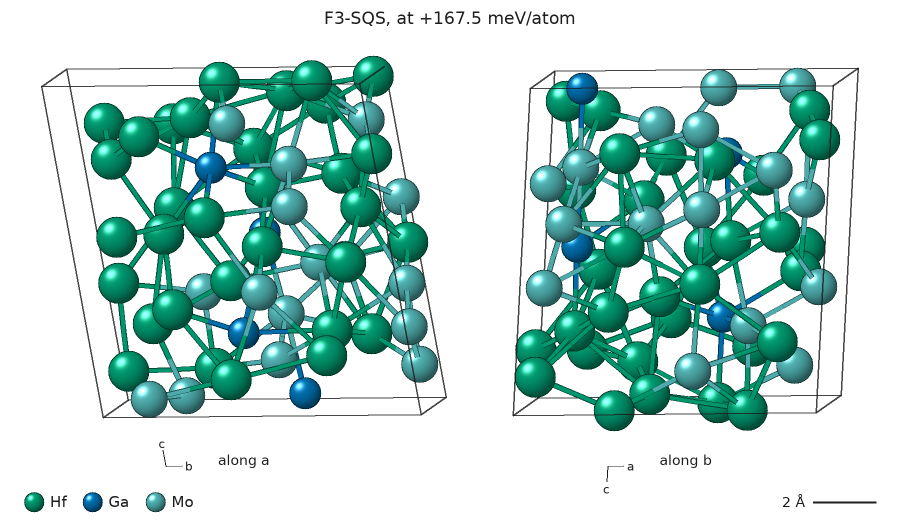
F3-SQS, at +167.5 meV/atom, seen along a (left) and along b (right), with its conventional cell outlined.

## Competing phases

49 phases of these elements were relaxed in the same potential. They are known or predicted structures, some with an element swapped. The lowest mixture of them with the composition Hf8GaMo4, by shares of the atoms, with formation energies in eV per atom:
0.4615 of HfMo2 (Fd-3m), -0.1468
0.2308 of Hf2Ga (I4/mcm), -0.4583
0.3077 of Hf (P63/mmc), 0.0000
The mixture's formation energy is -0.1735 and that of the lowest state of Hf8GaMo4 is -0.1223 eV per atom, so the crystal lies 51.3 meV/atom above the mixture at 0 K, without zero-point energy. At 0 K in this potential, Hf8GaMo4 is unstable against decomposition into HfMo2, Hf2Ga and Hf. A competing phase that the list lacks would raise that height.

Other phases, with the space group that each started in, its formation energy in eV per atom and its height in meV per atom above that mixture's plane:
HfMo2 (P63/mmc) -0.139, +8
Hf5Ga3 (P63/mcm) -0.504, +11
HfMo2 (P63/mmc) -0.127, +20
Hf3Ga2 (P4/mbm) -0.521, +30
Hf5Ga3 (I4/mcm) -0.481, +34
Hf (P6/mmm) 0.044, +44
Hf (Fm-3m) 0.058, +58
Hf5Ga4 (P63/mcm) -0.521, +90
Hf3Ga3Mo2 (P63/mcm) -0.475, +96
HfGa (Cmcm) -0.590, +98
HfGa (I41/amd) -0.588, +100
Hf11Ga10 (I4/mmm) -0.553, +102
HfGa (Pbcm) -0.568, +119
HfMo3 (Immm) -0.043, +123
Hf2Ga2Mo (P4/mbm) -0.464, +130
Hf (Im-3m) 0.167, +167
Hf5Ga6 (Cmmm) -0.533, +217
Mo (Im-3m) 0.000, +220
Hf2Ga3 (Fdd2) -0.574, +251
Hf2Ga4Mo3 (Pnma) -0.429, +256
Hf2Ga3 (P4/m) -0.515, +310
GaMo3 (Pm-3n) -0.198, +311
Hf3Ga6Mo2 (Pmmn) -0.472, +318
Hf3Ga5 (Cmcm) -0.535, +325
HfGa2 (I41/amd) -0.529, +387
HfGa2 (Cmmm) -0.527, +390
HfGa3 (I4/mmm) -0.455, +576
HfGa3 (I4/mmm) -0.453, +578
Mo (Fm-3m) 0.438, +658
Ga2Mo (Cmcm) -0.233, +757
Mo (P2/c) 0.543, +764
Ga8Mo3 (C2/m) -0.211, +849
Ga5Mo2 (P4/mbm) -0.170, +875
Ga3Mo (C2/m) -0.199, +887
Ga4Mo (Im-3m) -0.199, +945
Ga4Mo (Cm) -0.195, +949
Ga17Mo4 (C2/c) -0.162, +993
Ga41Mo8 (R-3) -0.187, +1000
Ga31Mo6 (P-1) -0.185, +1002
Ga5Mo (R-3c) -0.122, +1061
Ga12Mo (Im-3) -0.060, +1226
Ga (Cmce) 0.000, +1375
Ga (Cmcm) 0.018, +1393
Ga (I4/mmm) 0.018, +1394
Ga (Cmcm) 0.021, +1396

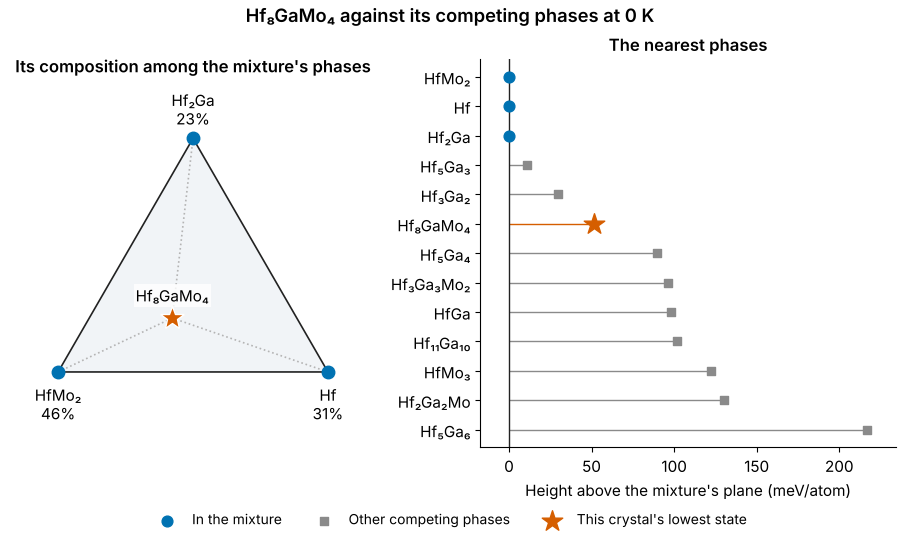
At 0 K the lowest state of Hf8GaMo4 lies 51.3 meV/atom above the lowest mixture of the competing phases that were tried, which by shares of the atoms is 46% HfMo2, 31% Hf and 23% Hf2Ga. On the right, the lowest form of each nearby phase is set against a plane through the mixture's energies.

## The polymorphs against temperature

A polymorph is one ordered structure, or one framework with all its orderings, and states of nearly the same structure count as one. Its free energy is its static energy, with the free energy of its own orderings if it has any, plus harmonic vibrations, which for a framework are interpolated between those of up to three orderings. The symmetry copies of a framework's lowest ordering don't count as entropy in it, though some may remain where its symmetry wasn't found. Polymorphs don't mix: at each temperature the crystal takes the one of lowest free energy. The harmonic estimate flatters floppy frameworks, above all when hot, and knows nothing of melting. Orderings are worked out for only a few frameworks at most, so any other polymorph has no entropy of mixing, and its free energy is an upper bound.

The polymorphs in order of free energy at 300 K, with the space group (at a tolerance of its own, so it can differ from the other tables') and the volume in Å³/atom of the lowest state, and the energy in meV per atom above the products: static, and then the free energy at 100, 300, 600 and 900 K:
F3, P1, 19.51: +53.2; +50.1, +45.7, +38.5, +31.2 (orderings of one framework)
F1, Cmcm, 19.83: +51.2; +50.0, +48.4, +44.8, +39.9 (orderings of one framework)
S5, P1, 19.46: +55.5; +52.5, +48.4, +41.7, +35.0
F2, C2/m, 19.26: +64.2; +61.7, +58.8, +49.8, +31.5 (orderings of one framework; soft modes, so its free energy is rough)
S22, P1, 19.59: +67.9; +65.6, +62.0, +55.8, +49.5 (its lowest state is S16)
S141, Cm, 19.29: +78.6; +75.0, +70.2, +62.4, +54.4 (vibrations borrowed from the most alike state; soft modes, so its free energy is rough)
S154, I4mm, 19.44: +77.9; +75.5, +70.9, +63.2, +55.4 (its lowest state is S123; vibrations borrowed from the most alike state; soft modes, so its free energy is rough)
S126, P1, 19.47: +78.1; +75.1, +71.0, +64.3, +57.6 (vibrations borrowed from the most alike state)
S185, P1, 19.56: +79.8; +77.5, +74.1, +68.7, +63.2 (vibrations borrowed from the most alike state)
S251, P1, 19.50: +81.3; +78.4, +74.3, +67.6, +60.9 (vibrations borrowed from the most alike state)
S359, P-421c, 19.38: +84.1; +80.9, +76.7, +69.8, +62.7
S250, Cm, 19.47: +81.3; +79.4, +77.1, +73.1, +69.1
S326, P1, 19.50: +83.4; +80.9, +77.2, +71.2, +65.2 (vibrations borrowed from the most alike state)
S355, P1, 19.53: +84.0; +81.4, +77.6, +71.4, +65.1 (vibrations borrowed from the most alike state)
S230, C2, 19.49: +80.9; +79.4, +77.6, +74.6, +71.5

Would Hf8GaMo4 split into other compounds? At each temperature in K, its lowest polymorph, that polymorph's free energy in meV per atom above the products', so that it splits where this is positive, and the reaction:
0 (static): S1, +51.3; Hf8GaMo4 → 2 HfMo2 + Hf2Ga + 4 Hf
100: F1, +50.0; Hf8GaMo4 → 2 HfMo2 + Hf2Ga + 4 Hf
200: F3, +48.0; Hf8GaMo4 → 2 HfMo2 + Hf2Ga + 4 Hf
300: F3, +45.7; Hf8GaMo4 → 2 HfMo2 + Hf2Ga + 4 Hf
450: F3, +42.1; Hf8GaMo4 → 2 HfMo2 + Hf2Ga + 4 Hf
600: F3, +38.5; Hf8GaMo4 → 2 HfMo2 + Hf2Ga + 4 Hf
750: F3, +34.9; Hf8GaMo4 → 2 HfMo2 + Hf2Ga + 4 Hf
900: F3, +31.2; Hf8GaMo4 → 2 HfMo2 + Hf2Ga + 4 Hf

In this potential, at 100, 200, 300, 450, 600, 750 and 900 K Hf8GaMo4 is unstable, and would split into Hf, Hf2Ga and HfMo2. The products are the lowest mixture of the competing phases at each temperature, as ordered harmonic solids or ideal gases at 1 bar. There are no liquids, so a temperature at which a gas appears is rough. They form no solid solutions, which flatters a hot crystal. Nothing here says how fast it would split.

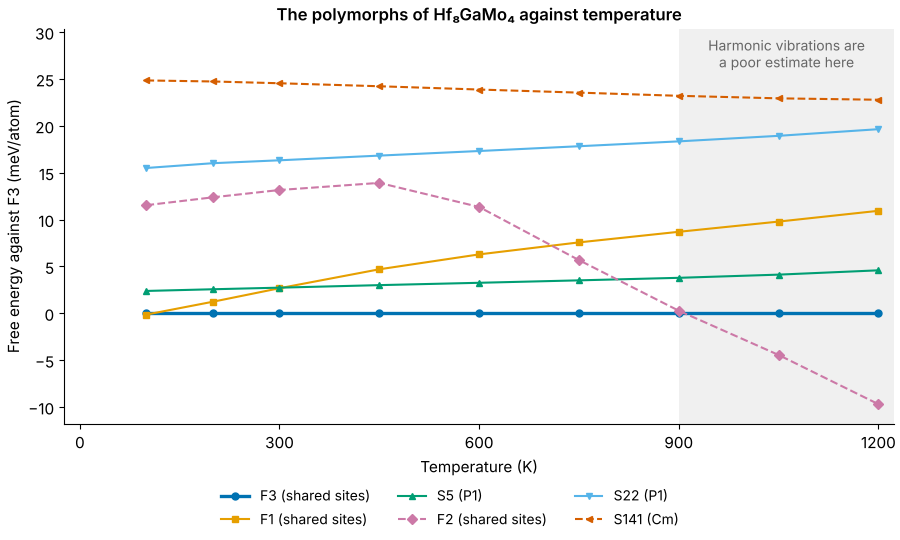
The free energies of the 6 polymorphs that come nearest to the lowest at some temperature up to 900 K, each with harmonic vibrations and any orderings of its own. The lowest is F1 at 100 K and F3 from 200 to 900 K. The next is F1 at 300 K, 2.7 meV/atom higher, and F2 at 900 K, 0.3 meV/atom higher. Dashed lines are rough: F2 and S141 owe much to soft modes, where the harmonic estimate is poor, and S141 has a like state's vibrations.

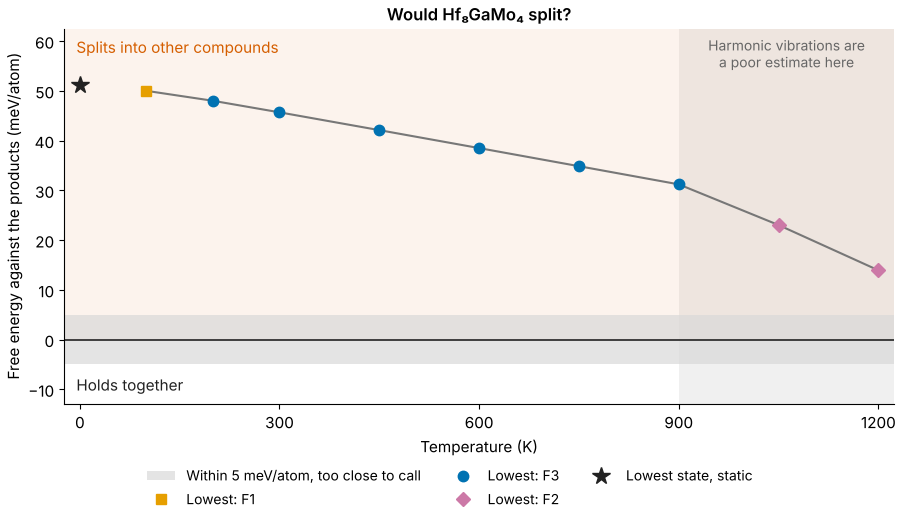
The free energy of the lowest polymorph against the lowest products at each temperature, in the learned potential with harmonic vibrations on both sides. It lies at +45.7 meV/atom at 300 K and +31.2 at 900 K. The products are Hf, Hf2Ga and HfMo2 at 300 K, and the same at 900 K. They form no solid solutions, and nothing is allowed to melt.
